# Phonon polaritons: K2Ca2Ge3F18, polymorph F3-1

The nominal charges in K2Ca2Ge3F18 are K +1, Ca +2, Ge +4 and F -1.

The modes are from r²SCAN+rVV10, and the response to a field from r²SCAN, in our DFT code.

Light and a polar vibration of the same frequency mix into a phonon polariton. Its wave vector is k = 2πν√ε(ν), where ε(ν) is ε∞ plus each mode's S/(ν₀² − ν²). The strengths S follow from the Born charges and the modes, and are printed in the log of the infrared spectrum.

With ε∞ of 2.018, 2.013 and 1.987 along x, y and z, and without damping, these give the following. A dash marks a negative permittivity, at which no wave travels. Only the diagonal is used, which is approximate in a crystal of this low symmetry.

| cm⁻¹ | ε xx | ε yy | ε zz | k/2π along x, y, z's fields (cm⁻¹) |
| --- | --- | --- | --- | --- |
| 10.4 | 5.76 | 5.85 | 6.23 | 25 25 26 |
| 20.4 | 5.82 | 5.99 | 6.43 | 49 50 52 |
| 30.4 | 5.95 | 6.32 | 6.92 | 74 76 80 |
| 40.4 | 6.31 | 7.21 | 8.42 | 101 108 117 |
| 50.4 | 11.23 | 5.48 | 46.56 | 169 118 344 |
| 60.4 | 5.76 | 3.31 | 4.23 | 145 110 124 |
| 70.4 | 6.24 | 3.55 | 6.89 | 176 133 185 |
| 80.4 | 6.17 | 5.61 | -23.01 | 200 190 – |
| 90.4 | 7.96 | 6.45 | 6.50 | 255 230 231 |
| 100.4 | 0.05 | 3.12 | -10.14 | 22 177 – |
| 110.4 | 6.52 | 4.22 | 2.20 | 282 227 164 |
| 120.4 | 12.01 | 5.62 | 4.74 | 417 286 262 |
| 130.4 | -0.04 | 10.80 | 2.76 | – 429 216 |
| 140.4 | 4.30 | 6.18 | 5.38 | 291 349 326 |
| 150.4 | 5.65 | 7.60 | -1.95 | 358 415 – |
| 160.4 | 7.48 | 17.21 | 6.77 | 439 665 417 |
| 170.4 | 8.09 | -5.09 | 3.07 | 485 – 298 |
| 180.4 | 10.72 | 2.39 | 4.39 | 591 279 378 |
| 190.4 | 18.37 | 6.58 | 6.14 | 816 488 472 |
| 200.4 | -43.08 | -45.92 | -0.30 | – – – |
| 210.4 | 8.87 | 0.33 | 12.50 | 627 120 744 |
| 220.4 | 25.25 | 2.18 | 0.80 | 1107 325 197 |
| 230.4 | -6.36 | 0.72 | -4.00 | – 196 – |
| 240.4 | 4.37 | 4.34 | 6.27 | 503 501 602 |
| 250.4 | 1.15 | 7.47 | 1.11 | 268 684 264 |
| 260.4 | -2.01 | 2.21 | 1.96 | – 387 365 |
| 270.4 | 0.56 | 3.66 | 3.45 | 202 517 502 |
| 280.4 | -348.18 | 5.76 | -230.25 | – 673 – |
| 290.4 | -0.94 | -56.09 | 2.12 | – – 422 |
| 300.4 | 0.96 | 1.04 | 3.60 | 294 307 570 |
| 310.4 | 3.54 | 1.57 | 5.94 | 584 388 756 |
| 320.4 | 3.05 | 3.39 | 5.03 | 559 590 719 |
| 330.4 | 7.16 | 5.09 | 12.01 | 884 745 1145 |
| 340.4 | -0.52 | 11.68 | -39.07 | – 1164 – |
| 350.4 | -4.27 | 9.50 | -4.83 | – 1080 – |
| 360.4 | -0.06 | -0.11 | -0.36 | – – – |
| 370.4 | 0.76 | 49.27 | 2.21 | 322 2600 551 |
| 380.4 | 1.30 | -33.25 | 0.93 | 433 – 366 |
| 390.4 | 2.41 | -2.33 | 3.92 | 606 – 773 |
| 400.4 | -0.62 | -0.75 | -4.24 | – – – |
| 410.4 | 0.95 | 0.06 | -0.22 | 400 98 – |
| 420.4 | 1.34 | 0.55 | 0.63 | 486 311 334 |
| 430.4 | 1.58 | 0.90 | 1.11 | 541 407 453 |
| 440.4 | 1.78 | 1.17 | 1.50 | 587 476 539 |
| 450.4 | 1.97 | 1.40 | 2.03 | 632 533 641 |
| 460.4 | -1.50 | 1.61 | -50.36 | – 583 – |
| 470.4 | 2.21 | 1.80 | 1.20 | 699 632 516 |
| 480.4 | 2.41 | 2.07 | 1.67 | 746 692 620 |
| 490.4 | 2.34 | 1.41 | 1.83 | 751 582 663 |
| 500.4 | 2.71 | 2.12 | 2.11 | 824 728 727 |
| 510.4 | 2.96 | 2.35 | 2.33 | 878 783 779 |
| 520.4 | 3.25 | 2.57 | 2.56 | 938 835 832 |
| 530.4 | 3.63 | 2.83 | 2.83 | 1010 892 892 |
| 540.4 | 4.17 | 3.13 | 3.18 | 1103 957 963 |
| 550.4 | 5.06 | 3.54 | 3.67 | 1237 1036 1054 |
| 560.4 | 6.94 | 4.15 | 4.50 | 1476 1142 1188 |
| 570.4 | 16.58 | 5.23 | 7.02 | 2323 1305 1512 |
| 580.4 | -0.86 | 7.88 | 6.58 | – 1630 1489 |
| 590.4 | 72.14 | 206.15 | 88.45 | 5014 8477 5553 |
| 600.4 | -3.43 | 3.87 | -1.24 | – 1181 – |
| 610.4 | -25.16 | 4.97 | -97.37 | – 1361 – |
| 620.4 | -1.77 | -10.68 | -4.11 | – – – |
| 630.4 | 0.97 | -3.10 | -0.92 | 622 – – |
| 640.4 | 1.55 | -0.91 | -1.12 | 798 – – |
| 650.4 | -4.47 | -1.16 | -0.62 | – – – |
| 660.4 | -0.98 | -0.46 | -0.05 | – – – |
| 670.4 | -1.53 | -0.06 | -0.19 | – – – |
| 680.4 | -0.05 | 0.21 | 0.40 | – 310 429 |
| 690.4 | 0.24 | 0.41 | 0.57 | 340 441 522 |
| 700.4 | 0.44 | 0.56 | 0.70 | 466 526 588 |
| 710.4 | 0.59 | 0.69 | 0.81 | 547 591 640 |
| 720.4 | 0.71 | 0.80 | 0.90 | 609 643 684 |
| 730.4 | 0.81 | 0.89 | 0.98 | 659 687 722 |
| 740.4 | 0.90 | 0.96 | 1.04 | 702 726 756 |
| 750.4 | 0.97 | 1.03 | 1.10 | 739 761 787 |
| 760.4 | 1.03 | 1.09 | 1.15 | 773 793 816 |
| 770.4 | 1.09 | 1.14 | 1.20 | 804 822 843 |
| 780.4 | 1.14 | 1.19 | 1.24 | 833 850 868 |
| 790.4 | 1.19 | 1.23 | 1.27 | 860 876 892 |
| 800.4 | 1.23 | 1.27 | 1.31 | 886 900 916 |
| 810.4 | 1.26 | 1.30 | 1.34 | 911 924 938 |
| 820.4 | 1.30 | 1.33 | 1.37 | 934 947 959 |
| 830.4 | 1.33 | 1.36 | 1.39 | 957 969 980 |
| 840.4 | 1.36 | 1.39 | 1.42 | 979 990 1000 |
| 850.4 | 1.38 | 1.41 | 1.44 | 1000 1011 1020 |

Where some of the whole tensor's principal values are negative and others positive the crystal is hyperbolic, and guides light on cones. These are the ranges over which the number of negative values stays the same, leaving out those narrower than 3 cm⁻¹:

| From (cm⁻¹) | To (cm⁻¹) | Signs |
| --- | --- | --- |
| 51 | 54 | one principal value negative |
| 80 | 83 | one principal value negative |
| 99 | 103 | one principal value negative |
| 125 | 132 | one principal value negative |
| 148 | 152 | one principal value negative |
| 165 | 175 | one principal value negative |
| 200 | 210 | two negative |
| 218 | 222 | one principal value negative |
| 222 | 226 | one principal value negative |
| 226 | 229 | two negative |
| 231 | 236 | one principal value negative |
| 243 | 252 | one principal value negative |
| 257 | 261 | one principal value negative |
| 262 | 271 | one principal value negative |
| 280 | 290 | one principal value negative |
| 290 | 297 | two negative |
| 323 | 326 | one principal value negative |
| 334 | 339 | one principal value negative |
| 348 | 354 | two negative |
| 354 | 360 | all three negative |
| 380 | 392 | one principal value negative |
| 393 | 397 | one principal value negative |
| 397 | 409 | two negative |
| 410 | 416 | one principal value negative |
| 460 | 464 | one principal value negative |
| 574 | 588 | one principal value negative |
| 591 | 597 | two negative |
| 598 | 605 | one principal value negative |
| 605 | 608 | two negative |
| 616 | 627 | all three negative |
| 627 | 634 | two negative |
| 635 | 642 | two negative |
| 647 | 661 | all three negative |
| 662 | 668 | two negative |
| 672 | 682 | one principal value negative |

A flat face binds a surface polariton near where ε rises through −1, and a small sphere resonates where it rises through −2. Taking each axis as if it were isotropic, and leaving out crossings that lie within 1 cm⁻¹ of a mode with strength along that axis:

| Axis | ε = −1 (cm⁻¹) | ε = −2 (cm⁻¹) |
| --- | --- | --- |
| x | 100, 130, 207, 217, 235, 248, 261, 267, 290, 325, 336, 355, 400, 580, 604, 612, 623, 636, 660, 671 | 100, 129, 206, 217, 234, 247, 260, 265, 287, 316, 325, 335, 353, 399, 580, 603, 612, 620, 636, 655 |
| y | 57, 98, 133, 174, 208, 228, 254, 297, 307, 345, 360, 376, 398, 597, 608, 640, 652 | 56, 98, 133, 173, 207, 228, 254, 295, 345, 359, 376, 392, 596, 607, 635, 647 |
| z | 54, 83, 104, 127, 151, 164, 200, 220, 225, 247, 284, 347, 358, 376, 406, 463, 575, 601, 613, 630, 641, 648 | 54, 82, 103, 126, 150, 163, 200, 219, 224, 246, 283, 347, 355, 375, 403, 462, 600, 613, 626, 637 |

With a break of under 0.5 cm⁻¹ taken as none, the widest band in which ε is under −1 is 646.6–660.3 cm⁻¹ along x, 615.8–640.1 cm⁻¹ along y and 614.3–630.1 cm⁻¹ along z. Such a band can end within 1 cm⁻¹ of a mode, and so at a crossing that the table leaves out.

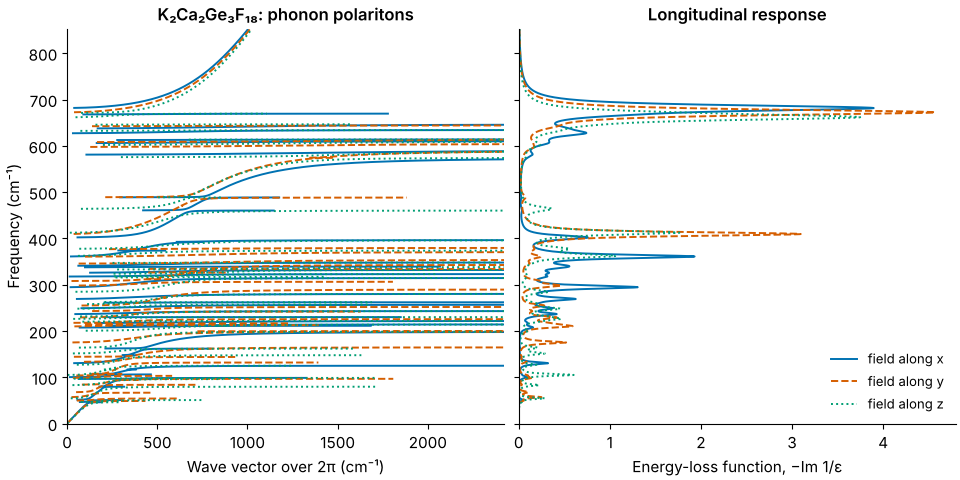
Left: the dispersion of light in polymorph F3-1 of K2Ca2Ge3F18, without damping, for a field along each Cartesian axis. No wave travels where a curve is missing. Right: the energy-loss function with the assumed widths, which peaks at the longitudinal frequencies.

The widest ranges over which it is hyperbolic without a break, on a grid with steps of 0.14 cm⁻¹, are 380–416, 591–616 and 332–354 cm⁻¹.
